# Field gradients at the nuclei: Mg5Sb4S2O9, polymorph S1

The nominal charges in Mg5Sb4S2O9 are Mg +2, Sb +3, S -2 and O -2.

A nucleus with a spin above 1/2 isn't spherical, so its energy depends on its direction in the gradient of the electric field at its site. That gradient is a traceless tensor, zero at a cubic site, and comes mostly from the atom's own p and d electrons close to the nucleus. It is therefore a sensitive mark of how a site is bonded. Its principal values are ordered so that |Vxx| ≤ |Vyy| ≤ |Vzz|, and it is described by Vzz and the asymmetry η = |Vxx − Vyy|/|Vzz|. The sign of Vzz means little where η is near 1.

VASP finds the tensor from the all-electron density that the PAW method rebuilds inside each atom. The structures are held as they were relaxed in r²SCAN+rVV10, and the dispersion term, which hardly touches the density, is left out here. Each run is made in r²SCAN and again in LAK, a meta-GGA of another design, and the difference is the error bar. Each functional has its own zero of total energy, so the two energies can't be compared. The bar shows how far a value hangs on the functional, and leaves out the error of the structure, vibrations and spin–orbit coupling. Like atoms' values are averaged. A gradient under 0.005×10²¹ V/m² is within the numerical noise, and gets no η or coupling.

The coupling C_Q = eQVzz/h sets the levels of H = h C_Q [3Iz² − I(I + 1) + η(Ix² − Iy²)]/(4I(2I − 1)), whose transitions in no magnetic field are the lines of quadrupole resonance. Nuclear constants, which are inputs: ¹⁷O, spin 5/2, Q = -25.6 mb; ²⁵Mg, spin 5/2, Q = 199 mb; ³³S, spin 3/2, Q = -69.4 mb; ¹²¹Sb, spin 5/2, Q = -543 mb.

Ordering of polymorph S1: S1, P-1, 40 atoms, standing for orderings with 100% of the polymorph's weight at 300 K.

For reference, MgSb2O4, MgO and Sb2S3 are relaxed in the same way and put through the same calculation. They made up the lowest mixture of competing phases at 0 K in the learned potential of the structure search. DFT may favour another mixture, so a sample that split could hold other phases, with other spectra.

## Mg5Sb4S2O9, polymorph S1

Within 0.02 Å its space group is P-1, and its cell of 40 atoms has these vectors in Å, which fix x, y and z: a₁ = (7.9734, 0.0061, -0.0009); a₂ = (-1.4169, 7.9659, 0.0006); a₃ = (-3.1183, -2.1530, 10.1729). Each atom's number in VASP's tables for this cell (a supercell has its own), its site and its fractional coordinates are:

```
  1 O1    0.04722 0.60957 0.84176
  2 O2    0.87780 0.64044 0.59618
  3 O3    0.45025 0.63579 0.93948
  4 O4    0.22533 0.60643 0.65807
  5 O5    0.65301 0.64247 0.78045
  6 O6    0.78756 0.33940 0.85076
  7 O7    0.37267 0.30762 0.75912
  8 O8    0.18883 0.36933 0.96445
  9 O9    0.53208 0.37532 0.56811
 10 O8    0.81117 0.63067 0.03555
 11 O9    0.46792 0.62468 0.43189
 12 O6    0.21244 0.66060 0.14924
 13 O7    0.62733 0.69238 0.24088
 14 O1    0.95278 0.39043 0.15824
 15 O4    0.77467 0.39357 0.34193
 16 O5    0.34699 0.35754 0.21955
 17 O2    0.12220 0.35956 0.40382
 18 O3    0.54975 0.36421 0.06053
 19 Mg1   0.00000 0.50000 0.00000
 20 Mg2   0.78701 0.48557 0.70811
 21 Mg3   0.45478 0.61502 0.61365
 22 Mg4   0.22128 0.45975 0.80442
 23 Mg5   0.59306 0.42276 0.90085
 24 Mg6   0.00000 0.50000 0.50000
 25 Mg4   0.77872 0.54025 0.19558
 26 Mg5   0.40694 0.57724 0.09915
 27 Mg2   0.21299 0.51443 0.29189
 28 Mg3   0.54522 0.38498 0.38635
 29 S1    0.93096 0.23083 0.61643
 30 S2    0.52992 0.97199 0.67602
 31 S1    0.06904 0.76917 0.38357
 32 S2    0.47008 0.02801 0.32398
 33 Sb1   0.67475 0.78711 0.94753
 34 Sb2   0.34582 0.18610 0.58434
 35 Sb3   0.84497 0.12236 0.78857
 36 Sb4   0.10204 0.77239 0.73376
 37 Sb2   0.65418 0.81390 0.41566
 38 Sb1   0.32525 0.21289 0.05247
 39 Sb4   0.89796 0.22761 0.26624
 40 Sb3   0.15503 0.87764 0.21143
```

| Site | Atoms in the cell | Neighbours (within 1.2 times either atom's nearest, as they are or scaled by covalent radii, with no atom but hydrogen between; a cation among anions lists only those) |
| --- | --- | --- |
| O1 | 2 | 1 Sb at 1.96 Å; 3 Mg at 2.08–2.14 Å |
| O2 | 2 | 1 Sb at 1.98 Å; 2 Mg at 1.99–2.05 Å |
| O3 | 2 | 1 Sb at 1.96 Å; 3 Mg at 1.97–2.28 Å |
| O4 | 2 | 1 Sb at 2.01 Å; 3 Mg at 2.01–2.12 Å |
| O5 | 2 | 1 Sb at 1.96 Å; 2 Mg at 1.99–2.01 Å |
| O6 | 2 | 1 Sb at 1.97 Å; 3 Mg at 1.97–2.08 Å |
| O7 | 2 | 1 Sb at 1.94 Å; 2 Mg at 1.94–1.97 Å |
| O8 | 2 | 1 Sb at 1.98 Å; 3 Mg at 2.04–2.19 Å |
| O9 | 2 | 1 Sb at 2.00 Å; 3 Mg at 2.02–2.17 Å |
| Mg1 | 1 | 6 O at 2.06–2.14 Å |
| Mg2 | 2 | 5 O at 2.01–2.13 Å; 1 S at 2.73 Å |
| Mg3 | 2 | 4 O at 1.99–2.17 Å; 1 S at 2.78 Å |
| Mg4 | 2 | 5 O at 1.97–2.12 Å; 1 S at 2.77 Å |
| Mg5 | 2 | 5 O at 1.94–2.28 Å |
| Mg6 | 1 | 4 O at 1.99–2.04 Å; 2 S at 2.72 Å |
| S1 | 2 | 1 Sb at 2.39 Å; 3 Mg at 2.72–2.77 Å |
| S2 | 2 | 2 Sb at 2.45–2.59 Å; 1 Mg at 2.78 Å |
| Sb1 | 2 | 3 O at 1.96–1.98 Å |
| Sb2 | 2 | 2 O at 1.94–2.00 Å; 1 S at 2.59 Å |
| Sb3 | 2 | 1 O at 1.97 Å; 2 S at 2.39–2.45 Å |
| Sb4 | 2 | 3 O at 1.96–2.01 Å |

The main run is in r²SCAN, on a 3×3×3 mesh of k-points. Its settings, its last cycles and its gradients are:

```
ENCUT = 600
LASPH = True
EDIFF = 8e-06
ISMEAR = 0
SIGMA = 0.03
METAGGA = R2SCAN
LEFG = True

       N       E                     dE             d eps       ncg     rms          rms(c)
DAV:   7    -0.608141320957E+03   -0.13446E-03   -0.95412E-04 10888   0.339E-01    0.240E-01
DAV:   8    -0.608141312956E+03    0.80014E-05   -0.20095E-04  8072   0.118E-01    0.248E-02
DAV:   9    -0.608141313598E+03   -0.64271E-06   -0.45076E-05  5968   0.886E-02
   1 F= -.60814131E+03 E0= -.60814131E+03  d E =-.417036E-23

Electric field gradients (V/A^2)
---------------------------------------------------------------------
 ion       V_xx      V_yy      V_zz      V_xy      V_xz      V_yz
---------------------------------------------------------------------
   1     -25.736    50.252   -24.515    27.306   -18.514   -44.974
   2      -4.580    -5.201     9.781    37.204    39.845    44.242
   3      17.073    23.520   -40.593    57.049     9.267    14.333
   4       7.537    10.470   -18.007   -48.704   -31.535    27.704
   5     -40.223    -0.808    41.032   -19.307   -19.085    47.864
   6     -18.170    49.365   -31.195   -56.196   -15.252    28.439
   7     -35.112   -26.088    61.200   -18.022   -24.524    33.460
   8     -10.286    34.201   -23.915   -38.154    24.330   -27.857
   9       7.178    35.683   -42.862    49.105    -1.755    -4.365
  10     -10.286    34.201   -23.915   -38.154    24.330   -27.857
  11       7.178    35.683   -42.862    49.105    -1.755    -4.365
  12     -18.170    49.365   -31.195   -56.196   -15.252    28.439
  13     -35.112   -26.088    61.200   -18.022   -24.524    33.460
  14     -25.736    50.252   -24.515    27.306   -18.514   -44.974
  15       7.537    10.470   -18.007   -48.704   -31.535    27.704
  16     -40.223    -0.808    41.032   -19.307   -19.085    47.864
  17      -4.580    -5.201     9.781    37.204    39.845    44.242
  18      17.073    23.520   -40.593    57.049     9.267    14.333
  19      -6.440     9.201    -2.761     1.145    -4.564    -8.491
  20      -0.954     0.385     0.569    -5.492    -0.370     6.950
  21      -5.557    26.023   -20.466     5.987     5.186     7.214
  22      -4.993     0.283     4.709    15.172    12.357     6.154
  23      -8.557    21.434   -12.876    -4.965    -0.490    -4.831
  24     -16.524    27.230   -10.706    18.006     1.211   -28.087
  25      -4.993     0.283     4.709    15.172    12.357     6.154
  26      -8.557    21.434   -12.876    -4.965    -0.490    -4.831
  27      -0.954     0.385     0.569    -5.492    -0.370     6.950
  28      -5.557    26.023   -20.466     5.987     5.186     7.214
  29     -39.912    15.818    24.094    49.366   -62.253   -74.636
  30      49.575    -2.629   -46.946     6.029    83.264    -9.845
  31     -39.912    15.818    24.094    49.366   -62.253   -74.636
  32      49.575    -2.629   -46.946     6.029    83.264    -9.845
  33     195.159  -356.924   161.764   -16.503     0.855  -180.276
  34     100.935    60.833  -161.768  -135.018  -134.785  -203.404
  35      34.812   -53.953    19.140   122.639  -102.506   222.300
  36     214.277  -348.639   134.363   -95.440   -34.365  -144.599
  37     100.935    60.833  -161.768  -135.018  -134.785  -203.404
  38     195.159  -356.924   161.764   -16.503     0.855  -180.276
  39     214.277  -348.639   134.363   -95.440   -34.365  -144.599
  40      34.812   -53.953    19.140   122.639  -102.506   222.300
```

For an error bar it is repeated in LAK, on a 3×3×3 mesh of k-points. Its settings, its last cycles and its gradients are:

```
ENCUT = 600
LASPH = True
EDIFF = 8e-06
ISMEAR = 0
SIGMA = 0.03
METAGGA = LAK
LEFG = True

       N       E                     dE             d eps       ncg     rms          rms(c)
DAV:  12    -0.942835280880E+02   -0.12949E-03   -0.97983E-06  4480   0.801E-02    0.904E-03
DAV:  13    -0.942834953958E+02    0.32692E-04   -0.55919E-06  4480   0.404E-02    0.366E-03
DAV:  14    -0.942834989580E+02   -0.35622E-05   -0.44079E-06  4480   0.482E-02
   1 F= -.94283499E+02 E0= -.94283499E+02  d E =-.126346E-17

Electric field gradients (V/A^2)
---------------------------------------------------------------------
 ion       V_xx      V_yy      V_zz      V_xy      V_xz      V_yz
---------------------------------------------------------------------
   1     -25.027    48.698   -23.671    26.189   -18.097   -42.436
   2      -4.126    -4.864     8.990    36.290    37.847    43.949
   3      16.473    22.904   -39.378    53.975     8.235    14.201
   4       7.484     9.990   -17.474   -47.339   -30.561    27.004
   5     -38.573    -0.693    39.266   -18.070   -18.291    46.564
   6     -17.365    47.486   -30.121   -54.186   -15.010    26.511
   7     -33.985   -24.973    58.959   -17.086   -23.001    31.930
   8      -9.952    33.093   -23.140   -37.179    22.969   -27.325
   9       7.394    34.054   -41.448    47.533    -1.873    -4.084
  10      -9.952    33.093   -23.140   -37.179    22.969   -27.325
  11       7.394    34.054   -41.448    47.533    -1.873    -4.084
  12     -17.365    47.486   -30.121   -54.186   -15.010    26.511
  13     -33.985   -24.973    58.959   -17.086   -23.001    31.930
  14     -25.027    48.698   -23.671    26.189   -18.097   -42.436
  15       7.484     9.990   -17.474   -47.339   -30.561    27.004
  16     -38.573    -0.693    39.266   -18.070   -18.291    46.564
  17      -4.126    -4.864     8.990    36.290    37.847    43.949
  18      16.473    22.904   -39.378    53.975     8.235    14.201
  19      -6.618     9.353    -2.736     1.163    -4.898    -8.976
  20      -0.784     0.386     0.398    -5.626    -0.141     7.303
  21      -5.794    27.398   -21.605     6.096     5.190     7.604
  22      -5.354     0.424     4.930    16.049    13.167     6.376
  23      -8.991    22.719   -13.728    -5.356    -0.561    -5.055
  24     -17.638    28.731   -11.094    19.167     1.345   -29.755
  25      -5.354     0.424     4.930    16.049    13.167     6.376
  26      -8.991    22.719   -13.728    -5.356    -0.561    -5.055
  27      -0.784     0.386     0.398    -5.626    -0.141     7.303
  28      -5.794    27.398   -21.605     6.096     5.190     7.604
  29     -40.119    15.876    24.242    47.587   -61.046   -73.554
  30      50.473    -2.920   -47.553     5.350    85.141    -8.942
  31     -40.119    15.876    24.242    47.587   -61.046   -73.554
  32      50.473    -2.920   -47.553     5.350    85.141    -8.942
  33     198.075  -362.925   164.850   -16.871     0.489  -180.374
  34      99.774    62.666  -162.440  -135.910  -142.195  -204.338
  35      34.569   -54.742    20.173   127.709  -107.940   225.302
  36     216.141  -354.165   138.024   -94.981   -34.167  -146.305
  37      99.774    62.666  -162.440  -135.910  -142.195  -204.338
  38     198.075  -362.925   164.850   -16.871     0.489  -180.374
  39     216.141  -354.165   138.024   -94.981   -34.167  -146.305
  40      34.569   -54.742    20.173   127.709  -107.940   225.302
```

At Sb1, atom 33 of the table, the tensor's principal values are 194.18, 219.64 and -413.82 V/Å². As 1 V/Å² is 10²⁰ V/m², Vzz = -41.382×10²¹ V/m², and η = |19.418 − (21.964)|/41.382 = 0.06. Its coupling is C_Q = eQVzz/h = 0.02418 × (-543) × (-41.382) = 543.333 MHz.

| Site | Atoms | Vzz (10²¹ V/m²) | η |
| --- | --- | --- | --- |
| O1 | 2 | +8.129 ± 0.343 | 0.17 ± <0.01 |
| O2 | 2 | +8.159 ± 0.219 | 0.07 ± 0.02 |
| O3 | 2 | +7.978 ± 0.380 | 0.11 ± 0.03 |
| O4 | 2 | +7.631 ± 0.215 | 0.09 ± <0.01 |
| O5 | 2 | +7.831 ± 0.277 | 0.23 ± 0.02 |
| O6 | 2 | +8.976 ± 0.358 | 0.11 ± <0.01 |
| O7 | 2 | +7.991 ± 0.342 | 0.23 ± <0.01 |
| O8 | 2 | +7.018 ± 0.206 | 0.21 ± 0.02 |
| O9 | 2 | +7.274 ± 0.248 | 0.19 ± <0.01 |
| Mg1 | 1 | +1.409 ± 0.057 | 0.49 ± 0.01 |
| Mg2 | 2 | +0.924 ± 0.023 | 0.84 ± 0.06 |
| Mg3 | 2 | +2.845 ± 0.141 | 0.59 ± <0.01 |
| Mg4 | 2 | +2.247 ± 0.127 | 0.72 ± 0.01 |
| Mg5 | 2 | +2.285 ± 0.138 | 0.21 ± 0.01 |
| Mg6 | 1 | +4.599 ± 0.271 | 0.42 ± <0.01 |
| S1 | 2 | +13.134 ± 0.242 | 0.19 ± 0.01 |
| S2 | 2 | +9.755 ± 0.215 | 0.98 ± 0.01 |
| Sb1 | 2 | -41.382 ± 0.527 | 0.06 ± <0.01 |
| Sb2 | 2 | -35.750 ± 0.558 | 0.25 ± 0.02 |
| Sb3 | 2 | -31.560 ± 0.812 | 0.32 ± 0.01 |
| Sb4 | 2 | -40.514 ± 0.540 | 0.14 ± 0.01 |

| Site | Nucleus | C_Q (MHz) | Lines with no applied or hyperfine field (MHz) |
| --- | --- | --- | --- |
| O1 | ¹⁷O | -5.03 ± 0.21 | 0.78, 1.50 |
| O2 | ¹⁷O | -5.05 ± 0.14 | 0.76, 1.51 |
| O3 | ¹⁷O | -4.94 ± 0.24 | 0.75, 1.48 |
| O4 | ¹⁷O | -4.72 ± 0.13 | 0.71, 1.41 |
| O5 | ¹⁷O | -4.85 ± 0.17 | 0.77, 1.44 |
| O6 | ¹⁷O | -5.56 ± 0.22 | 0.85, 1.66 |
| O7 | ¹⁷O | -4.95 ± 0.21 | 0.78, 1.47 |
| O8 | ¹⁷O | -4.34 ± 0.13 | 0.68, 1.29 |
| O9 | ¹⁷O | -4.50 ± 0.15 | 0.70, 1.34 |
| Mg1 | ²⁵Mg | +6.78 ± 0.28 | 1.26, 1.95 |
| Mg2 | ²⁵Mg | +4.45 ± 0.11 | 1.06, 1.21 |
| Mg3 | ²⁵Mg | +13.69 ± 0.68 | 2.72, 3.87 |
| Mg4 | ²⁵Mg | +10.81 ± 0.61 | 2.36, 3.00 |
| Mg5 | ²⁵Mg | +11.00 ± 0.66 | 1.73, 3.27 |
| Mg6 | ²⁵Mg | +22.13 ± 1.30 | 3.90, 6.43 |
| S1 | ³³S | -22.04 ± 0.41 | 11.09 |
| S2 | ³³S | -16.37 ± 0.36 | 9.39 |
| Sb1 | ¹²¹Sb | +543.3 ± 6.9 | 81.8, 162.9 |
| Sb2 | ¹²¹Sb | +469.4 ± 7.3 | 74.9, 139.2 |
| Sb3 | ¹²¹Sb | +414.4 ± 10.7 | 68.6, 121.9 |
| Sb4 | ¹²¹Sb | +531.9 ± 7.1 | 81.6, 158.9 |

## MgSb2O4, a competing phase

Within 0.02 Å its space group is P42/mbc, and its cell of 28 atoms has these vectors in Å, which fix x, y and z: a₁ = (0.0000, 0.0000, 5.9389); a₂ = (8.4412, 0.0000, 0.0000); a₃ = (0.0000, 8.4412, 0.0000). Each atom's number in VASP's tables for this cell (a supercell has its own), its site and its fractional coordinates are:

```
  1 O1    0.50000 0.36365 0.09841
  2 O1    0.00000 0.09841 0.63635
  3 O1    0.00000 0.90159 0.36365
  4 O1    0.50000 0.13635 0.59841
  5 O1    0.50000 0.86365 0.40159
  6 O1    0.50000 0.63635 0.90159
  7 O1    0.00000 0.59841 0.86365
  8 O1    0.00000 0.40159 0.13635
  9 O2    0.75000 0.67610 0.17610
 10 O2    0.25000 0.17610 0.32390
 11 O2    0.25000 0.82390 0.67610
 12 O2    0.75000 0.32390 0.82390
 13 O2    0.25000 0.32390 0.82390
 14 O2    0.75000 0.82390 0.67610
 15 O2    0.75000 0.17610 0.32390
 16 O2    0.25000 0.67610 0.17610
 17 Mg1   0.75000 0.50000 0.00000
 18 Mg1   0.25000 0.00000 0.50000
 19 Mg1   0.25000 0.50000 0.00000
 20 Mg1   0.75000 0.00000 0.50000
 21 Sb1   0.50000 0.33553 0.32631
 22 Sb1   0.00000 0.32631 0.66447
 23 Sb1   0.00000 0.67369 0.33553
 24 Sb1   0.50000 0.16447 0.82631
 25 Sb1   0.50000 0.83553 0.17369
 26 Sb1   0.50000 0.66447 0.67369
 27 Sb1   0.00000 0.82631 0.83553
 28 Sb1   0.00000 0.17369 0.16447
```

| Site | Atoms in the cell | Neighbours (within 1.2 times either atom's nearest, as they are or scaled by covalent radii, with no atom but hydrogen between; a cation among anions lists only those) |
| --- | --- | --- |
| O1 | 8 | 1 Sb at 1.94 Å; 2 Mg at 2.05 Å |
| O2 | 8 | 2 Sb at 2.00 Å; 1 Mg at 2.10 Å |
| Mg1 | 4 | 6 O at 2.05–2.10 Å |
| Sb1 | 8 | 3 O at 1.94–2.00 Å |

The main run is in r²SCAN, on a 4×3×3 mesh of k-points. Its settings, its last cycles and its gradients are:

```
ENCUT = 600
LASPH = True
EDIFF = 5.6e-06
ISMEAR = 0
SIGMA = 0.03
METAGGA = R2SCAN
LEFG = True

       N       E                     dE             d eps       ncg     rms          rms(c)
DAV:   7    -0.428899033943E+03   -0.43843E-05   -0.77005E-04  4472   0.349E-01    0.650E-02
DAV:   8    -0.428899039711E+03   -0.57676E-05   -0.19937E-04  4312   0.168E-01    0.166E-02
DAV:   9    -0.428899041167E+03   -0.14563E-05   -0.43688E-05  3000   0.888E-02
   1 F= -.42889904E+03 E0= -.42889904E+03  d E =-.822586E-43

Electric field gradients (V/A^2)
---------------------------------------------------------------------
 ion       V_xx      V_yy      V_zz      V_xy      V_xz      V_yz
---------------------------------------------------------------------
   1     -38.065    78.493   -40.428    -7.836     0.000     0.000
   2      78.493   -38.065   -40.428     7.836     0.000    -0.000
   3      78.493   -38.065   -40.428     7.836     0.000    -0.000
   4     -38.065    78.493   -40.428     7.836    -0.000     0.000
   5     -38.065    78.493   -40.428     7.836    -0.000     0.000
   6     -38.065    78.493   -40.428    -7.836     0.000     0.000
   7      78.493   -38.065   -40.428    -7.836    -0.000    -0.000
   8      78.493   -38.065   -40.428    -7.836    -0.000    -0.000
   9     -20.830   -20.830    41.660     0.001   -54.911    54.911
  10     -20.830   -20.830    41.660    -0.001    54.911    54.911
  11     -20.830   -20.830    41.660    -0.001   -54.911   -54.911
  12     -20.830   -20.830    41.660     0.001    54.911   -54.911
  13     -20.830   -20.830    41.660     0.001   -54.911    54.911
  14     -20.830   -20.830    41.660    -0.001    54.911    54.911
  15     -20.830   -20.830    41.660    -0.001   -54.911   -54.911
  16     -20.830   -20.830    41.660     0.001    54.911   -54.911
  17       3.283     3.283    -6.566     8.604     0.000     0.000
  18       3.283     3.283    -6.566    -8.604     0.000    -0.000
  19       3.283     3.283    -6.566     8.604    -0.000    -0.000
  20       3.283     3.283    -6.566    -8.604    -0.000     0.000
  21     -30.730  -189.722   220.452  -261.770     0.000     0.000
  22    -189.722   -30.730   220.452   261.770     0.000     0.000
  23    -189.722   -30.730   220.452   261.770    -0.000     0.000
  24     -30.730  -189.722   220.452   261.770    -0.000     0.000
  25     -30.730  -189.722   220.452   261.770    -0.000    -0.000
  26     -30.730  -189.722   220.452  -261.770     0.000     0.000
  27    -189.722   -30.730   220.452  -261.770    -0.000    -0.000
  28    -189.722   -30.730   220.452  -261.770    -0.000    -0.000
```

For an error bar it is repeated in LAK, on a 4×3×3 mesh of k-points. Its settings, its last cycles and its gradients are:

```
ENCUT = 600
LASPH = True
EDIFF = 5.6e-06
ISMEAR = 0
SIGMA = 0.03
METAGGA = LAK
LEFG = True

       N       E                     dE             d eps       ncg     rms          rms(c)
DAV:  15     0.388186197440E+02    0.75074E-05   -0.29879E-06  2040   0.445E-02    0.437E-03
DAV:  16     0.388186300160E+02    0.10272E-04   -0.22689E-06  2016   0.270E-02    0.163E-03
DAV:  17     0.388186295147E+02   -0.50132E-06   -0.18495E-06  1944   0.349E-02
   1 F= 0.38818630E+02 E0= 0.38818630E+02  d E =-.121697E-77

Electric field gradients (V/A^2)
---------------------------------------------------------------------
 ion       V_xx      V_yy      V_zz      V_xy      V_xz      V_yz
---------------------------------------------------------------------
   1     -36.816    75.683   -38.867    -7.903     0.000     0.000
   2      75.683   -36.816   -38.867     7.903     0.000    -0.000
   3      75.683   -36.816   -38.867     7.903     0.000    -0.000
   4     -36.816    75.683   -38.867     7.903    -0.000     0.000
   5     -36.816    75.683   -38.867     7.903    -0.000     0.000
   6     -36.816    75.683   -38.867    -7.903     0.000    -0.000
   7      75.683   -36.816   -38.867    -7.903    -0.000    -0.000
   8      75.683   -36.816   -38.867    -7.903    -0.000    -0.000
   9     -19.915   -19.915    39.829    -0.300   -52.847    52.847
  10     -19.915   -19.915    39.829     0.300    52.847    52.847
  11     -19.915   -19.915    39.829     0.300   -52.847   -52.847
  12     -19.915   -19.915    39.829    -0.300    52.847   -52.847
  13     -19.915   -19.915    39.829    -0.300   -52.847    52.847
  14     -19.915   -19.915    39.829     0.300    52.847    52.847
  15     -19.915   -19.915    39.829     0.300   -52.847   -52.847
  16     -19.915   -19.915    39.829    -0.300    52.847   -52.847
  17       3.479     3.479    -6.958     9.050     0.000     0.000
  18       3.479     3.479    -6.958    -9.050     0.000     0.000
  19       3.479     3.479    -6.958     9.050    -0.000    -0.000
  20       3.479     3.479    -6.958    -9.050     0.000     0.000
  21     -37.836  -188.000   225.836  -271.766     0.000     0.000
  22    -188.000   -37.836   225.836   271.766     0.000    -0.000
  23    -188.000   -37.836   225.836   271.766    -0.000    -0.000
  24     -37.836  -188.000   225.836   271.766    -0.000     0.000
  25     -37.836  -188.000   225.836   271.766    -0.000    -0.000
  26     -37.836  -188.000   225.836  -271.766     0.000    -0.000
  27    -188.000   -37.836   225.836  -271.766    -0.000     0.000
  28    -188.000   -37.836   225.836  -271.766    -0.000    -0.000
```

At Sb1, atom 21 of the table, the tensor's principal values are 163.35, 220.45 and -383.80 V/Å². As 1 V/Å² is 10²⁰ V/m², Vzz = -38.380×10²¹ V/m², and η = |16.335 − (22.045)|/38.380 = 0.15. Its coupling is C_Q = eQVzz/h = 0.02418 × (-543) × (-38.380) = 503.918 MHz.

| Site | Atoms | Vzz (10²¹ V/m²) | η |
| --- | --- | --- | --- |
| O1 | 8 | +7.902 ± 0.278 | 0.02 ± <0.01 |
| O2 | 8 | +9.412 ± 0.358 | 0.56 ± <0.01 |
| Mg1 | 4 | +1.189 ± 0.064 | 0.10 ± 0.01 |
| Sb1 | 8 | -38.380 ± 1.106 | 0.15 ± <0.01 |

| Site | Nucleus | C_Q (MHz) | Lines with no applied or hyperfine field (MHz) |
| --- | --- | --- | --- |
| O1 | ¹⁷O | -4.89 ± 0.17 | 0.73, 1.47 |
| O2 | ¹⁷O | -5.83 ± 0.22 | 1.13, 1.66 |
| Mg1 | ²⁵Mg | +5.72 ± 0.31 | 0.87, 1.71 |
| Sb1 | ¹²¹Sb | +503.9 ± 14.5 | 77.4, 150.5 |

## MgO, a competing phase

Within 0.02 Å its space group is Fm-3m, and its cell of 2 atoms has these vectors in Å, which fix x, y and z: a₁ = (0.0000, 2.0935, 2.0935); a₂ = (2.0935, 0.0000, 2.0935); a₃ = (2.0935, 2.0935, 0.0000). Each atom's number in VASP's tables for this cell (a supercell has its own), its site and its fractional coordinates are:

```
  1 O1    0.50000 0.50000 0.50000
  2 Mg1   0.00000 0.00000 0.00000
```

| Site | Atoms in the cell | Neighbours (within 1.2 times either atom's nearest, as they are or scaled by covalent radii, with no atom but hydrogen between; a cation among anions lists only those) |
| --- | --- | --- |
| O1 | 1 | 6 Mg at 2.09 Å |
| Mg1 | 1 | 6 O at 2.09 Å |

The main run is in r²SCAN, on a 10×10×10 mesh of k-points. Its settings, its last cycles and its gradients are:

```
ENCUT = 600
LASPH = True
EDIFF = 4e-07
ISMEAR = 0
SIGMA = 0.03
METAGGA = R2SCAN
LEFG = True

       N       E                     dE             d eps       ncg     rms          rms(c)
DAV:   5    -0.303103641914E+02    0.11585E-04   -0.87012E-05  1904   0.360E-01    0.623E-03
DAV:   6    -0.303103620484E+02    0.21430E-05   -0.50462E-07  2400   0.112E-02    0.137E-03
DAV:   7    -0.303103618681E+02    0.18031E-06   -0.73712E-08  1376   0.984E-03
   1 F= -.30310362E+02 E0= -.30310362E+02  d E =-.443315E-22

Electric field gradients (V/A^2)
---------------------------------------------------------------------
 ion       V_xx      V_yy      V_zz      V_xy      V_xz      V_yz
---------------------------------------------------------------------
   1       0.000     0.000    -0.000     0.002     0.002     0.002
   2       0.000     0.000    -0.000    -0.002    -0.002    -0.002
```

For an error bar it is repeated in LAK, on a 10×10×10 mesh of k-points. Its settings, its last cycles and its gradients are:

```
ENCUT = 600
LASPH = True
EDIFF = 4e-07
ISMEAR = 0
SIGMA = 0.03
METAGGA = LAK
LEFG = True

       N       E                     dE             d eps       ncg     rms          rms(c)
DAV:   8    -0.257194011304E+02   -0.48870E-06   -0.49997E-08  1728   0.248E-03    0.407E-04
DAV:   9    -0.257194001602E+02    0.97015E-06   -0.53686E-09  1120   0.102E-03    0.453E-04
DAV:  10    -0.257194004128E+02   -0.25261E-06   -0.10299E-09  1088   0.604E-04
   1 F= -.25719400E+02 E0= -.25719400E+02  d E =-.156358E-80

Electric field gradients (V/A^2)
---------------------------------------------------------------------
 ion       V_xx      V_yy      V_zz      V_xy      V_xz      V_yz
---------------------------------------------------------------------
   1       0.000     0.000    -0.000     0.001     0.001     0.001
   2       0.000     0.000    -0.000    -0.003    -0.003    -0.003
```

Every gradient is under 0.005×10²¹ V/m², which is the numerical noise.

| Site | Atoms | Vzz (10²¹ V/m²) | η |
| --- | --- | --- | --- |
| O1 | 1 | +0.000 ± <0.001 | none |
| Mg1 | 1 | +0.000 ± <0.001 | none |

## Sb2S3, a competing phase

Within 0.02 Å its space group is Pnma, and its cell of 20 atoms has these vectors in Å, which fix x, y and z: a₁ = (0.0000, 3.8454, 0.0000); a₂ = (0.0000, 0.0000, 11.2001); a₃ = (11.4748, 0.0000, 0.0000). Each atom's number in VASP's tables for this cell (a supercell has its own), its site and its fractional coordinates are:

```
  1 S1    0.75000 0.93902 0.12400
  2 S1    0.25000 0.43902 0.37600
  3 S2    0.25000 0.69081 0.20492
  4 S2    0.75000 0.19081 0.29508
  5 S3    0.75000 0.62274 0.95063
  6 S3    0.25000 0.12274 0.54937
  7 S1    0.25000 0.06098 0.87600
  8 S1    0.75000 0.56098 0.62400
  9 S2    0.75000 0.30919 0.79508
 10 S2    0.25000 0.80919 0.70492
 11 S3    0.25000 0.37726 0.04937
 12 S3    0.75000 0.87726 0.45063
 13 Sb1   0.25000 0.82659 0.02875
 14 Sb1   0.75000 0.32659 0.47125
 15 Sb2   0.75000 0.53466 0.14778
 16 Sb2   0.25000 0.03466 0.35222
 17 Sb1   0.75000 0.17341 0.97125
 18 Sb1   0.25000 0.67341 0.52875
 19 Sb2   0.25000 0.46534 0.85222
 20 Sb2   0.75000 0.96534 0.64778
```

| Site | Atoms in the cell | Neighbours (within 1.2 times either atom's nearest, as they are or scaled by covalent radii, with no atom but hydrogen between; a cation among anions lists only those) |
| --- | --- | --- |
| S1 | 4 | 2 Sb at 2.54 Å |
| S2 | 4 | 3 Sb at 2.53–2.68 Å |
| S3 | 4 | 1 Sb at 2.47 Å; 2 Sb at 2.84 Å |
| Sb1 | 4 | 3 S at 2.53–2.54 Å |
| Sb2 | 4 | 5 S at 2.47–2.84 Å |

The main run is in r²SCAN, on a 6×2×2 mesh of k-points. Its settings, its last cycles and its gradients are:

```
ENCUT = 600
LASPH = True
EDIFF = 4e-06
ISMEAR = 0
SIGMA = 0.03
METAGGA = R2SCAN
LEFG = True

       N       E                     dE             d eps       ncg     rms          rms(c)
DAV:   8    -0.307870658504E+03   -0.35230E-04   -0.46301E-06  2736   0.800E-02    0.111E-02
DAV:   9    -0.307870650050E+03    0.84539E-05   -0.32416E-06  2688   0.370E-02    0.112E-03
DAV:  10    -0.307870650608E+03   -0.55803E-06   -0.28226E-06  2688   0.464E-02
   1 F= -.30787065E+03 E0= -.30787065E+03  d E =-.997502E-14

Electric field gradients (V/A^2)
---------------------------------------------------------------------
 ion       V_xx      V_yy      V_zz      V_xy      V_xz      V_yz
---------------------------------------------------------------------
   1     -61.360    93.212   -31.852    -0.000    82.570     0.000
   2     -61.360    93.212   -31.852     0.000   -82.570     0.000
   3     -22.236    -4.089    26.325    -0.000   -40.863     0.000
   4     -22.236    -4.089    26.325     0.000    40.863     0.000
   5      66.253   -58.513    -7.740     0.000   -16.906    -0.000
   6      66.253   -58.513    -7.740     0.000    16.906    -0.000
   7     -61.360    93.212   -31.852     0.000    82.570    -0.000
   8     -61.360    93.212   -31.852     0.000   -82.570     0.000
   9     -22.236    -4.089    26.325     0.000   -40.863     0.000
  10     -22.236    -4.089    26.325    -0.000    40.863    -0.000
  11      66.253   -58.513    -7.740     0.000   -16.906    -0.000
  12      66.253   -58.513    -7.740    -0.000    16.906    -0.000
  13    -169.541    55.215   114.326    -0.000   -35.774    -0.000
  14    -169.541    55.215   114.326    -0.000    35.774    -0.000
  15     -96.057    97.262    -1.205     0.000   149.563     0.000
  16     -96.057    97.262    -1.205    -0.000  -149.563    -0.000
  17    -169.541    55.215   114.326    -0.000   -35.774    -0.000
  18    -169.541    55.215   114.326    -0.000    35.774     0.000
  19     -96.057    97.262    -1.205    -0.000   149.563     0.000
  20     -96.057    97.262    -1.205    -0.000  -149.563     0.000
```

For an error bar it is repeated in LAK, on a 6×2×2 mesh of k-points. Its settings, its last cycles and its gradients are:

```
ENCUT = 600
LASPH = True
EDIFF = 4e-06
ISMEAR = 0
SIGMA = 0.03
METAGGA = LAK
LEFG = True

       N       E                     dE             d eps       ncg     rms          rms(c)
DAV:  11     0.198957570831E+03    0.50959E-04   -0.10166E-05  2952   0.564E-02    0.189E-03
DAV:  12     0.198957596910E+03    0.26079E-04   -0.49866E-06  2720   0.576E-02    0.129E-03
DAV:  13     0.198957594041E+03   -0.28685E-05   -0.37046E-06  2688   0.421E-02
   1 F= 0.19895759E+03 E0= 0.19895759E+03  d E =-.419202E-24

Electric field gradients (V/A^2)
---------------------------------------------------------------------
 ion       V_xx      V_yy      V_zz      V_xy      V_xz      V_yz
---------------------------------------------------------------------
   1     -60.829    93.415   -32.586    -0.000    82.700     0.000
   2     -60.829    93.415   -32.586     0.000   -82.700     0.000
   3     -21.717    -3.628    25.345    -0.000   -40.294     0.000
   4     -21.717    -3.628    25.345     0.000    40.294     0.000
   5      66.827   -57.453    -9.374     0.000   -18.172    -0.000
   6      66.827   -57.453    -9.374     0.000    18.172     0.000
   7     -60.829    93.415   -32.586     0.000    82.700     0.000
   8     -60.829    93.415   -32.586     0.000   -82.700     0.000
   9     -21.717    -3.628    25.345     0.000   -40.294     0.000
  10     -21.717    -3.628    25.345    -0.000    40.294    -0.000
  11      66.827   -57.453    -9.374     0.000   -18.172    -0.000
  12      66.827   -57.453    -9.374    -0.000    18.172    -0.000
  13    -158.535    49.402   109.132    -0.000   -35.206    -0.000
  14    -158.535    49.402   109.132    -0.000    35.206    -0.000
  15     -92.523    91.745     0.778     0.000   144.651    -0.000
  16     -92.523    91.745     0.778    -0.000  -144.651     0.000
  17    -158.535    49.402   109.132    -0.000   -35.206    -0.000
  18    -158.535    49.402   109.132    -0.000    35.206     0.000
  19     -92.523    91.745     0.778    -0.000   144.651     0.000
  20     -92.523    91.745     0.778    -0.000  -144.651     0.000
```

At Sb2, atom 15 of the table, the tensor's principal values are 97.26, 108.27 and -205.53 V/Å². As 1 V/Å² is 10²⁰ V/m², Vzz = -20.553×10²¹ V/m², and η = |9.726 − (10.827)|/20.553 = 0.05. Its coupling is C_Q = eQVzz/h = 0.02418 × (-543) × (-20.553) = 269.859 MHz.

| Site | Atoms | Vzz (10²¹ V/m²) | η |
| --- | --- | --- | --- |
| S1 | 4 | -13.048 ± 0.012 | 0.43 ± <0.01 |
| S2 | 4 | +4.958 ± 0.110 | 0.84 ± 0.02 |
| S3 | 4 | +6.993 ± 0.101 | 0.67 ± 0.05 |
| Sb1 | 4 | -17.398 ± 1.089 | 0.37 ± 0.03 |
| Sb2 | 4 | -20.553 ± 0.767 | 0.05 ± 0.02 |

| Site | Nucleus | C_Q (MHz) | Lines with no applied or hyperfine field (MHz) |
| --- | --- | --- | --- |
| S1 | ³³S | +21.90 ± 0.02 | 11.28 |
| S2 | ³³S | -8.32 ± 0.18 | 4.62 |
| S3 | ³³S | -11.74 ± 0.17 | 6.30 |
| Sb1 | ¹²¹Sb | +228.4 ± 14.3 | 38.9, 66.8 |
| Sb2 | ¹²¹Sb | +269.9 ± 10.1 | 40.6, 80.9 |

## Mössbauer parameters from our DFT code

A Mössbauer spectrum senses three things at a nucleus. The electrons' density there moves the centre of the lines, which is the isomer shift. An electric field gradient splits them through the nucleus's quadrupole moment, and a magnetic field splits them through its magnetic moment.

The VASP runs don't give the electrons' total density at a nucleus, so a second plane-wave program, our DFT code, was given the same cell and atomic positions for S1, MgSb2O4 and Sb2S3. It was set to use r²SCAN and HSE06, a cutoff of 500 eV, Gaussian smearing and no spin–orbit coupling, with the atoms held still. Its PAW datasets are its own defaults, not VASP's. It was given no Hubbard U.

Our DFT code returns values at every nucleus. Those at Sb, which this study treats as a Mössbauer element, are listed below, rounded and with the atoms numbered as in VASP's tables. The column 'density' is the electrons' density at the nucleus in e/Å³. The last six columns are the Cartesian components of the electric field gradient in 10²¹ V/m².

```
S1, r²SCAN, 3×3×2 k-points, smearing of 0.03 eV
warnings on these values: gradients_without_spin_orbit
atom site       density       xx       yy       zz       xy       xz       yz
  33 Sb1    1349255.568   19.535  -35.793   16.258   -1.638    0.031  -18.334
  34 Sb2    1349304.739   10.662    6.247  -16.910  -14.214  -12.997  -20.915
  35 Sb3    1349271.040    3.466   -5.719    2.252   12.628  -10.091   22.286
  36 Sb4    1349262.768   21.690  -35.184   13.494   -9.944   -3.511  -14.444
  37 Sb2    1349304.739   10.662    6.247  -16.910  -14.214  -12.997  -20.915
  38 Sb1    1349255.568   19.535  -35.793   16.258   -1.638    0.031  -18.334
  39 Sb4    1349262.768   21.690  -35.184   13.494   -9.944   -3.511  -14.444
  40 Sb3    1349271.040    3.466   -5.719    2.252   12.628  -10.091   22.286

S1, HSE06, 3×3×2 k-points, smearing of 0.03 eV
warnings on these values: gradients_without_spin_orbit
atom site       density       xx       yy       zz       xy       xz       yz
  33 Sb1    1348000.817   21.332  -39.053   17.720   -1.872    0.060  -19.886
  34 Sb2    1348051.150   11.967    6.736  -18.703  -16.155  -13.700  -22.982
  35 Sb3    1348016.083    3.944   -6.717    2.773   14.087  -10.633   24.346
  36 Sb4    1348008.371   23.772  -38.519   14.748  -10.759   -3.846  -15.854
  37 Sb2    1348051.150   11.967    6.736  -18.703  -16.155  -13.700  -22.982
  38 Sb1    1348000.817   21.332  -39.053   17.720   -1.872    0.060  -19.886
  39 Sb4    1348008.371   23.772  -38.519   14.748  -10.759   -3.846  -15.854
  40 Sb3    1348016.083    3.944   -6.717    2.773   14.087  -10.633   24.346
```

```
MgSb2O4, r²SCAN, 3×2×2 k-points, smearing of 0.03 eV
warnings on these values: gradients_without_spin_orbit
atom site       density       xx       yy       zz       xy       xz       yz
  21 Sb1    1349273.115   -2.555  -19.930   22.484  -26.205    0.000    0.000
  22 Sb1    1349273.115  -19.930   -2.555   22.484   26.205    0.000    0.000
  23 Sb1    1349273.115  -19.930   -2.555   22.484   26.205    0.000    0.000
  24 Sb1    1349273.115   -2.555  -19.930   22.484   26.205    0.000    0.000
  25 Sb1    1349273.115   -2.555  -19.930   22.484   26.205    0.000    0.000
  26 Sb1    1349273.115   -2.555  -19.930   22.484  -26.205    0.000    0.000
  27 Sb1    1349273.115  -19.930   -2.555   22.484  -26.205    0.000    0.000
  28 Sb1    1349273.115  -19.930   -2.555   22.484  -26.205    0.000    0.000

MgSb2O4, HSE06, 3×2×2 k-points, smearing of 0.03 eV
warnings on these values: gradients_without_spin_orbit
atom site       density       xx       yy       zz       xy       xz       yz
  21 Sb1    1348018.774   -3.053  -21.566   24.620  -28.207    0.000    0.000
  22 Sb1    1348018.774  -21.566   -3.053   24.620   28.207    0.000    0.000
  23 Sb1    1348018.774  -21.566   -3.053   24.620   28.207    0.000    0.000
  24 Sb1    1348018.774   -3.053  -21.566   24.620   28.207    0.000    0.000
  25 Sb1    1348018.774   -3.053  -21.566   24.620   28.207    0.000    0.000
  26 Sb1    1348018.774   -3.053  -21.566   24.620  -28.207    0.000    0.000
  27 Sb1    1348018.774  -21.566   -3.053   24.620  -28.207    0.000    0.000
  28 Sb1    1348018.774  -21.566   -3.053   24.620  -28.207    0.000    0.000
```

```
Sb2S3, r²SCAN, 5×2×2 k-points, smearing of 0.03 eV
warnings on these values: gradients_without_spin_orbit
atom site       density       xx       yy       zz       xy       xz       yz
  13 Sb1    1349333.065  -17.054    5.507   11.547    0.000   -3.445    0.000
  14 Sb1    1349333.065  -17.054    5.507   11.547    0.000    3.445    0.000
  15 Sb2    1349339.726   -9.636    9.784   -0.148    0.000   15.102    0.000
  16 Sb2    1349339.726   -9.636    9.784   -0.148    0.000  -15.102    0.000
  17 Sb1    1349333.065  -17.054    5.507   11.547    0.000   -3.445    0.000
  18 Sb1    1349333.065  -17.054    5.507   11.547    0.000    3.445    0.000
  19 Sb2    1349339.726   -9.636    9.784   -0.148    0.000   15.102    0.000
  20 Sb2    1349339.726   -9.636    9.784   -0.148    0.000  -15.102    0.000

Sb2S3, HSE06, 5×2×2 k-points, smearing of 0.03 eV
warnings on these values: gradients_without_spin_orbit
atom site       density       xx       yy       zz       xy       xz       yz
  13 Sb1    1348081.447  -18.951    6.238   12.713    0.000   -4.123    0.000
  14 Sb1    1348081.447  -18.951    6.238   12.713    0.000    4.123    0.000
  15 Sb2    1348089.087  -11.670   11.583    0.087    0.000   17.230    0.000
  16 Sb2    1348089.087  -11.670   11.583    0.087    0.000  -17.230    0.000
  17 Sb1    1348081.447  -18.951    6.238   12.713    0.000   -4.123    0.000
  18 Sb1    1348081.447  -18.951    6.238   12.713    0.000    4.123    0.000
  19 Sb2    1348089.087  -11.670   11.583    0.087    0.000   17.230    0.000
  20 Sb2    1348089.087  -11.670   11.583    0.087    0.000  -17.230    0.000
```

The warning gradients_without_spin_orbit means that spin–orbit coupling, which was left out, can change the field gradients at and near heavy atoms.

Where a site has several atoms, its value is their mean. Where r²SCAN gives a and HSE06 gives b, the result is (a + b)/2 ± |a − b|/2. That ± shows how much the choice of functional matters. It leaves out any error that both runs share, such as from the structure or from the atoms' vibrations.

The isomer shift between two sites of one isotope is δ = α Δρ, where Δρ is the difference between the electrons' densities at their nuclei. The factor α depends on how the nucleus's size changes when it is excited, and can have either sign. These runs don't give α, so no shift is stated in mm/s, and whether a spectrometer would resolve two sites is left open. The ratios between one element's differences in density are still those between its differences in isomer shift. A measured line also moves with the atoms' vibrations (the second-order Doppler shift), which isn't included.

Nearly all of the density at a nucleus comes from the innermost shells, which bonding hardly changes, and its total depends on the functional. So a difference is only taken within one functional, from a calculated site that serves as the element's zero. The zero for Sb is Sb1 of MgSb2O4. There r²SCAN's total minus HSE06's is 1349273.115 − 1348018.774 = +1254.341 e/Å³.

| Phase | Site | Atoms | r²SCAN | HSE06 | Density difference Δρ (e/Å³) |
| --- | --- | --- | --- | --- | --- |
| S1 | Sb1 | 2 | 1349255.568 − 1349273.115 = -17.547 | 1348000.817 − 1348018.774 = -17.957 | -17.75 ± 0.21 |
| S1 | Sb2 | 2 | 1349304.739 − 1349273.115 = +31.624 | 1348051.150 − 1348018.774 = +32.376 | +32.00 ± 0.38 |
| S1 | Sb3 | 2 | 1349271.040 − 1349273.115 = -2.075 | 1348016.083 − 1348018.774 = -2.691 | -2.38 ± 0.31 |
| S1 | Sb4 | 2 | 1349262.768 − 1349273.115 = -10.347 | 1348008.371 − 1348018.774 = -10.403 | -10.38 ± 0.03 |
| MgSb2O4 | Sb1 | 8 | 1349273.115 − 1349273.115 = +0.000 | 1348018.774 − 1348018.774 = +0.000 | 0 (by definition) |
| Sb2S3 | Sb1 | 4 | 1349333.065 − 1349273.115 = +59.950 | 1348081.447 − 1348018.774 = +62.673 | +61.31 ± 1.36 |
| Sb2S3 | Sb2 | 4 | 1349339.726 − 1349273.115 = +66.611 | 1348089.087 − 1348018.774 = +70.313 | +68.46 ± 1.85 |

Among the sites of Sb in S1, Sb1 and Sb2 lie farthest apart in density, and so in isomer shift. Their difference is 1349255.568 − 1349304.739 = -49.171 e/Å³ in r²SCAN and 1348000.817 − 1348051.150 = -50.333 e/Å³ in HSE06, or -49.75 ± 0.58 e/Å³. Between S1 and a competing phase, the two sites of Sb in the table that an isomer shift would separate least are Sb3 of S1 and Sb1 of MgSb2O4. Their difference is 1349271.040 − 1349273.115 = -2.075 e/Å³ in r²SCAN and 1348016.083 − 1348018.774 = -2.691 e/Å³ in HSE06, or -2.38 ± 0.31 e/Å³.

The field gradient sets the quadrupole splitting, and our DFT code's is a second program's value to set beside VASP's. Each atom's tensor above is diagonalised by itself, and the site's eigenvalues are named so that |Vzz| ≥ |Vyy| ≥ |Vxx|. The asymmetry is η = (Vxx − Vyy)/Vzz. The eigenvalues are in 10²¹ V/m².

| Phase | Site | Functional | Vxx | Vyy | Vzz | η |
| --- | --- | --- | --- | --- | --- | --- |
| S1 | Sb1 | r²SCAN | +19.469 | +22.173 | -41.642 | (19.469 − 22.173)/(-41.642) = 0.065 |
| S1 | Sb1 | HSE06 | +21.239 | +24.132 | -45.372 | (21.239 − 24.132)/(-45.372) = 0.064 |
| S1 | Sb2 | r²SCAN | +12.987 | +23.526 | -36.514 | (12.987 − 23.526)/(-36.514) = 0.289 |
| S1 | Sb2 | HSE06 | +13.533 | +26.530 | -40.063 | (13.533 − 26.530)/(-40.063) = 0.324 |
| S1 | Sb3 | r²SCAN | +10.864 | +20.918 | -31.783 | (10.864 − 20.918)/(-31.783) = 0.316 |
| S1 | Sb3 | HSE06 | +11.926 | +22.877 | -34.803 | (11.926 − 22.877)/(-34.803) = 0.315 |
| S1 | Sb4 | r²SCAN | +17.367 | +23.548 | -40.915 | (17.367 − 23.548)/(-40.915) = 0.151 |
| S1 | Sb4 | HSE06 | +19.003 | +25.772 | -44.775 | (19.003 − 25.772)/(-44.775) = 0.151 |
| MgSb2O4 | Sb1 | r²SCAN | +16.365 | +22.484 | -38.850 | (16.365 − 22.484)/(-38.850) = 0.158 |
| MgSb2O4 | Sb1 | HSE06 | +17.377 | +24.620 | -41.996 | (17.377 − 24.620)/(-41.996) = 0.172 |
| Sb2S3 | Sb1 | r²SCAN | +5.507 | +11.956 | -17.463 | (5.507 − 11.956)/(-17.463) = 0.369 |
| Sb2S3 | Sb1 | HSE06 | +6.238 | +13.241 | -19.479 | (6.238 − 13.241)/(-19.479) = 0.360 |
| Sb2S3 | Sb2 | r²SCAN | +9.784 | +10.938 | -20.722 | (9.784 − 10.938)/(-20.722) = 0.056 |
| Sb2S3 | Sb2 | HSE06 | +11.583 | +12.414 | -23.997 | (11.583 − 12.414)/(-23.997) = 0.035 |

Taken together, the runs give these gradients.

| Phase | Site | Atoms | Vzz (10²¹ V/m²) | η |
| --- | --- | --- | --- | --- |
| S1 | Sb1 | 2 | -43.51 ± 1.86 | 0.06 ± <0.01 |
| S1 | Sb2 | 2 | -38.29 ± 1.77 | 0.31 ± 0.02 |
| S1 | Sb3 | 2 | -33.29 ± 1.51 | 0.32 ± <0.01 |
| S1 | Sb4 | 2 | -42.84 ± 1.93 | 0.15 ± <0.01 |
| MgSb2O4 | Sb1 | 8 | -40.42 ± 1.57 | 0.16 ± 0.01 |
| Sb2S3 | Sb1 | 4 | -18.47 ± 1.01 | 0.36 ± <0.01 |
| Sb2S3 | Sb2 | 4 | -22.36 ± 1.64 | 0.05 ± 0.01 |

The DFT code runs printed above had no spin, so they give no magnetic field at a nucleus.

## Pictures

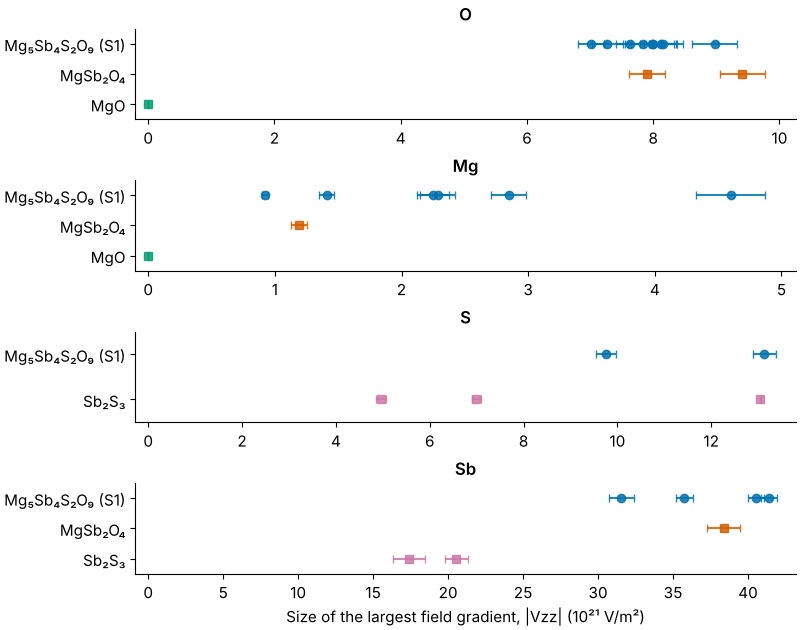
The size of the largest principal field gradient, |Vzz|, at each site of Mg5Sb4S2O9 (S1), as circles, and of its competing phases, as squares, in VASP's r²SCAN. A bar is the change to LAK. Each element has its own scale.

Each is the whole time from the start to the converged result. Like runs can differ several times over from one machine to another.

```
Our DFT code, r²SCAN, densities at the nuclei, Mg5Sb4S2O9 (S1), 40 atoms, 500 eV, 3×3×2 k-points: 0.27 min on 16 virtual CPU cores (Intel(R) Xeon(R) Processor @ 2.30GHz)
Our DFT code, HSE06, densities at the nuclei, Mg5Sb4S2O9 (S1), 40 atoms, 500 eV, 3×3×2 k-points: 4.4 min on 16 virtual CPU cores (Intel(R) Xeon(R) Processor @ 2.70GHz)
Our DFT code, r²SCAN, densities at the nuclei, MgSb2O4, 28 atoms, 500 eV, 3×2×2 k-points: 0.13 min on 16 virtual CPU cores (Intel(R) Xeon(R) Processor @ 2.70GHz)
Our DFT code, HSE06, densities at the nuclei, MgSb2O4, 28 atoms, 500 eV, 3×2×2 k-points: 2.4 min on 16 virtual CPU cores (Intel(R) Xeon(R) Processor @ 2.50GHz)
Our DFT code, r²SCAN, densities at the nuclei, Sb2S3, 20 atoms, 500 eV, 5×2×2 k-points: 0.48 min on 16 virtual CPU cores (Intel(R) Xeon(R) Processor @ 2.50GHz)
Our DFT code, HSE06, densities at the nuclei, Sb2S3, 20 atoms, 500 eV, 5×2×2 k-points: 2.4 min on 16 virtual CPU cores (Intel(R) Xeon(R) Processor @ 2.70GHz)
```

## Warnings and later runs

These are from the report's output for this calculation, and apply here too.

Warning: VASP freezes the atoms' inner shells, so their response is missing from its field gradients, and from their ±. In tests with a second program, our DFT code, freezing them usually left the gradients too small at Sb, often by more than such a ±. Any quadrupole coupling, splitting or resonance there would share that error.

Further known sources of error: the PAW files or their frozen cores.
